# Isotope shifts of the vibrations: CsNa5O3, polymorph S1

The nominal charges in CsNa5O3 are Cs +1, Na +1 and O -2.

The modes are from r²SCAN+rVV10, in our DFT code.

Changing an isotope changes the masses and leaves the force constants alone, so the shifts show which atoms each line belongs to. The dynamical matrix was built again from the force constants that were calculated for the vibrations at Γ, with each of the elements below in turn given another mass, and modes were paired by the overlap of their eigenvectors. A star marks a pair whose squared overlap is under 0.7, where the new mass mixes neighbouring modes and the shift means little. The masses are physical constants.

| Element | Usual mass (amu) | Substituted mass (amu) |
| --- | --- | --- |
| O | 15.999 | 17.999 |

| cm⁻¹ | Symmetry | O's share (%), and shift with ¹⁸O (cm⁻¹) |
| --- | --- | --- |
| 37.3 | Eu | 12, -0.28 |
| 39.6 | Eg | 10, -0.26 |
| 57.2 | Eg | 20, -0.68 |
| 58.1 | A1g | 11, -0.40 |
| 81.3 | Eu | 26, -1.28 |
| 82.8 | A2u | 16, -0.81 |
| 109.2 | Eg | 16, -1.10 |
| 128.7 | B1g | 0, 0.00 |
| 129.4 | Eu | 5, -0.43 |
| 136.3 | A1g | 20, -1.67 |
| 159.0 | B2u | 0, 0.00 |
| 183.9 | A2u | 33, -3.77 |
| 194.1 | B1g | 0, 0.00 |
| 223.7 | B2u | 0, 0.00 |
| 233.6 | Eu | 57, -8.07 |
| 233.9 | Eg | 57, -8.11 |
| 242.2 | B1g | 0, 0.00 |
| 243.7 | A1g | 33, -5.06 |
| 250.1 | Eg | 2, -0.24 |
| 255.9 | Eu | 8, -1.36 |
| 259.4 | Eg | 22, -4.21 |
| 279.8 | Eu | 32, -5.19 |
| 279.9 | Eg | 32, -5.12 |
| 282.3 | A2u | 52, -9.12 |
| 305.3 | Eu | 75, -12.81 |
| 308.6 | Eg | 73, -12.10 |
| 315.9 | Eu | 70, -11.75 |
| 316.3 | Eg | 69, -11.49 |
| 323.0 | A2u | 39, -7.15 |
| 354.3 | A1g | 94, -19.08 |
| 383.8 | A2u | 72, -15.00 |
| 405.9 | A1g | 70, -15.61 |
| 431.1 | A2u | 72, -17.33 |
| 442.7 | A1g | 73, -18.18 |

For a small change of mass, or a mode that the element dominates, and unless the mode mixes with a near one of its own symmetry, a shift is close to ω[√(1 − s(1 − m/m′)) − 1], where m and m′ are the two masses and s is the element's share of the kinetic energy. That is exact for a diatomic molecule, and for any mode to first order in the change of mass. For the mode at 354 cm⁻¹ (A1g) with ¹⁸O that is 354.3 × [√(1 − 0.937 × 0.1111) − 1] = -18.96 cm⁻¹, against -19.08 from the whole matrix. The shifts are harmonic, and leave out the change of volume and the disorder of a mixture of isotopes.

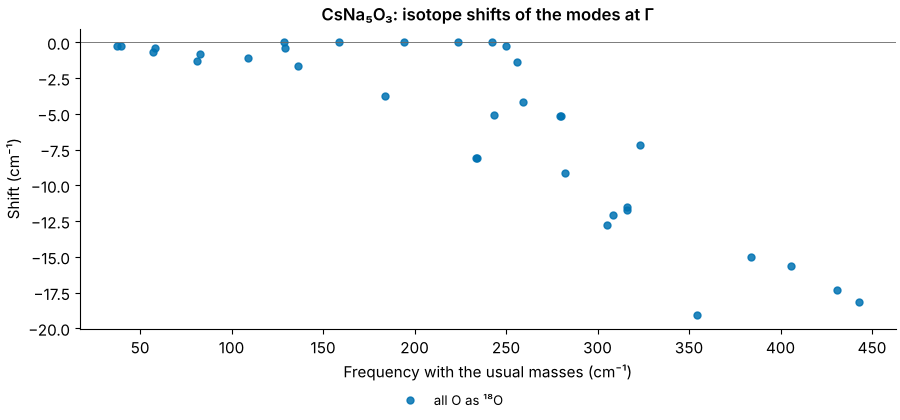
How far each real mode at Γ of polymorph S1 of CsNa5O3 moves when all atoms of one element are given another isotope's mass.
